# The orderings of KTl2Zn12Ag6Au3F36 on framework F1

The nominal charges in KTl2Zn12Ag6Au3F36 are K +1, Tl +1, Zn +2, Ag +1, Au +1 and F -1. This lists ways in which its elements can be arranged on one framework, each relaxed, atoms and cell together. These energies come from a learned interatomic potential, not from DFT, and are for static structures at zero pressure.

Framework F1 was taken from state S1. In its cell of 60 atoms, K, Ag, Au and Tl share sites, which gives 55440 arrangements. With the shared sites taken as alike it has space group P1, and 3 symmetry operations map the cell on itself. 2241 distinct ones were relaxed. A lattice cluster expansion proposed most of them, by importance sampling, but every energy is the potential's own. In 547 the atoms left the framework as they relaxed.

The mean cell, in Å and degrees: a 7.463, b 9.138, c 13.016, α 83.9, β 93.9, γ 66.3
Its other atoms, in fractional coordinates:
Zn 0.704 0.625 0.249
Zn 0.957 0.877 0.748
Zn 0.205 0.626 0.248
Zn 0.457 0.877 0.750
Zn 0.039 0.294 0.249
Zn 0.291 0.544 0.751
Zn 0.540 0.292 0.249
Zn 0.791 0.544 0.750
Zn 0.372 0.959 0.252
Zn 0.623 0.210 0.749
Zn 0.871 0.959 0.250
Zn 0.124 0.211 0.750
F 0.396 0.435 0.351
F 0.313 0.020 0.853
F 0.992 0.839 0.905
F 0.739 0.588 0.405
F 0.406 0.728 0.251
F 0.255 0.776 0.749
F 0.588 0.246 0.593
F 0.664 0.663 0.092
F 0.351 0.483 0.146
F 0.266 0.067 0.646
F 0.993 0.645 0.748
F 0.001 0.526 0.247
F 0.726 0.101 0.354
F 0.648 0.687 0.854
F 0.324 0.512 0.909
F 0.081 0.262 0.406
F 0.741 0.393 0.249
F 0.588 0.444 0.751
F 0.920 0.916 0.592
F 0.006 0.328 0.092
F 0.684 0.150 0.146
F 0.603 0.736 0.647
F 0.326 0.312 0.752
F 0.338 0.191 0.249
F 0.061 0.769 0.353
F 0.981 0.355 0.853
F 0.661 0.177 0.907
F 0.409 0.926 0.410
F 0.074 0.061 0.252
F 0.922 0.109 0.750
F 0.260 0.575 0.593
F 0.335 0.994 0.094
F 0.011 0.816 0.146
F 0.930 0.399 0.647
F 0.659 0.979 0.750
F 0.668 0.858 0.251
The shared sites:
1 0.769 0.806 0.497
2 0.500 0.083 0.001
3 0.660 0.421 0.999
4 0.589 0.488 0.501
5 0.109 0.473 0.497
6 0.825 0.756 0.999
7 0.996 0.088 0.999
8 0.932 0.150 0.503
9 0.444 0.142 0.495
10 0.162 0.422 0.000
11 0.330 0.753 0.000
12 0.266 0.816 0.503

Each line gives the elements on the shared sites in that order, the space group before relaxing if it isn't P1, the number of arrangements that symmetry makes the same as this one, the relaxed volume in Å³/atom, and the energy in meV per atom above the lowest state of KTl2Zn12Ag6Au3F36 that the search found. These are the 100 lowest of the 2241, in no order.

Tl Ag Au Ag Tl K Au Ag Ag Ag Au Ag, ×3, 12.93, +0.4
Tl Ag Ag Au Tl Ag Ag Au Ag K Ag Au, ×3, 13.09, +2.0, left the framework
Tl Tl Ag Au Ag Ag Ag Au Ag Ag K Au, ×3, 12.96, +2.5, left the framework
Tl K Au Tl Ag Ag Au Ag Ag Ag Au Ag, ×3, 12.97, +2.3
Tl Au K Ag Ag Au Ag Ag Ag Au Ag Tl, ×3, 12.96, +2.1
Ag Ag Au Ag Ag Tl Au K Tl Ag Au Ag, ×3, 12.97, +2.6
Tl K Ag Au Ag Tl Ag Au Ag Ag Ag Au, ×3, 12.96, +2.5, left the framework
Ag Au Tl Ag Ag Au Ag Ag Ag Au K Tl, ×3, 13.04, +0.8
Tl Au Tl Ag Ag Au Ag Ag Ag Au K Ag, ×3, 13.04, +1.6
Tl Ag Ag Au Ag Tl K Au Ag Ag Ag Au, ×3, 12.97, +2.5, left the framework
Ag Tl Au Ag Ag K Au Ag Ag Ag Au Tl, ×3, 13.03, +1.6
Ag K Au Ag Tl Tl Au Ag Ag Ag Au Ag, ×3, 13.02, +0.7
Ag Au Tl Ag Ag Au Ag Tl K Au Ag Ag, ×3, 12.98, +2.5
Tl K Au Ag Ag Ag Au Ag Ag Tl Au Ag, ×3, 13.02, +0.7
Ag Tl Au Ag Ag Ag Au Ag Ag Tl Au K, ×3, 13.06, +1.6
Ag Ag Au Ag Ag Tl Au Ag K Tl Au Ag, ×3, 13.09, +2.1
Ag K Au Ag Ag Ag Au Ag Ag Tl Au Tl, ×3, 13.04, +2.0
Ag Tl Au Ag Tl Ag Au K Ag Ag Au Ag, ×3, 12.97, +2.5
Tl Au Ag Ag Ag Au K Ag Ag Au Ag Tl, ×3, 12.96, +2.2
Ag Au K Ag Tl Au Ag Tl Ag Au Ag Ag, ×3, 12.96, +2.3
Ag Tl Tl Au K Ag Ag Au Ag Ag Ag Au, ×3, 12.96, +2.3, left the framework
Ag Tl Ag Au K Ag Ag Au Ag Tl Ag Au, ×3, 12.92, +0.5, left the framework
Ag Tl Ag Au Ag Ag Ag Au Tl Ag K Au, ×3, 12.96, +2.4, left the framework
Ag Ag Au Ag Tl K Au Ag Tl Ag Au Ag, ×3, 12.92, +0.5
Ag Au Ag Tl K Au Tl Ag Ag Au Ag Ag, ×3, 12.98, +2.3
Ag Au Tl Ag Ag Au K Tl Ag Au Ag Ag, ×3, 13.01, +0.8
Ag Au Ag K Ag Au Tl Ag Ag Au Ag Tl, ×3, 12.96, +2.5
Ag Ag Ag Au K Ag Ag Au Ag Tl Tl Au, ×3, 12.96, +2.2, left the framework
Au Ag Ag K Au Ag Ag Ag Au Tl Ag Tl, ×3, 13.04, +1.5, left the framework
Ag Ag Ag Au Ag Ag Tl Au K Tl Ag Au, ×3, 12.96, +2.3, left the framework
Ag Au K Tl Ag Au Ag Tl Ag Au Ag Ag, ×3, 12.91, +0.5
Ag K Au Ag Ag Tl Au Ag Ag Tl Au Ag, ×3, 13.34, 0.0, left the framework
Ag Tl K Au Tl Ag Ag Au Ag Ag Ag Au, ×3, 12.97, +2.5, left the framework
Ag Ag Tl Au K Ag Ag Au Ag Tl Ag Au, ×3, 12.96, +2.3, left the framework
Ag Au Ag Ag K Au Ag Tl Ag Au Tl Ag, ×3, 12.98, +2.3
Au Ag Ag Tl Au Ag Ag Ag Au K Ag Tl, ×3, 13.08, +1.5, left the framework
Ag Au Ag Ag Ag Au Tl Tl K Au Ag Ag, ×3, 12.97, +2.5
Ag Tl Au Ag Ag Ag Au K Ag Tl Au Ag, ×3, 13.06, +1.5
Tl Ag Au Tl Ag K Au Ag Ag Ag Au Ag, ×3, 12.96, +2.1
K Ag Ag Au Tl Ag Ag Au Ag Tl Ag Au, ×3, 13.00, +0.6, left the framework
Ag K Au Tl Ag Tl Au Ag Ag Ag Au Ag, ×3, 13.03, +1.6
Ag Ag Au Ag Ag Tl Au Ag Ag K Au Tl, ×3, 13.03, +1.6
Ag Au K Ag Ag Au Tl Ag Ag Au Tl Ag, ×3, 13.33, 0.0
Ag Ag Au Ag Tl Ag Au K Ag Tl Au Ag, ×3, 12.97, +2.4
Ag Au Ag Tl Ag Au K Tl Ag Au Ag Ag, ×3, 12.91, +0.4
Ag Tl Au Ag Ag Tl Au Ag K Ag Au Ag, ×3, 13.09, +2.0
Ag Tl Au Tl Ag Ag Au Ag Ag K Au Ag, ×3, 13.04, +2.0
Ag Ag Au Ag Ag K Au Tl Tl Ag Au Ag, ×3, 12.96, +2.3
K Ag Ag Au Ag Ag Tl Au Ag Tl Ag Au, ×3, 12.96, +2.1, left the framework
Ag Au Tl Ag Ag Au Ag Tl Ag Au K Ag, ×3, 13.24, +1.8
Ag Ag Au Tl Ag K Au Ag Ag Tl Au Ag, ×3, 13.03, +1.6
Ag Au Tl Ag Ag Au K Ag Tl Au Ag Ag, ×3, 13.04, +1.6
Ag Au Ag Ag Ag Au Ag Ag K Au Tl Tl, ×3, 12.97, +2.5
Ag Ag Ag Au Ag Tl Ag Au K Tl Ag Au, ×3, 12.92, +0.4, left the framework
Tl Ag Ag Au K Ag Ag Au Ag Tl Ag Au, ×3, 13.02, +0.6, left the framework
Ag K Au Ag Tl Ag Au Ag Ag Tl Au Ag, ×3, 13.03, +0.6
Tl Ag Ag Au Ag Ag K Au Ag Tl Ag Au, ×3, 12.97, +2.3, left the framework
Ag Ag Au Ag Ag Ag Au K Tl Tl Au Ag, ×3, 12.96, +2.5
Tl Ag Ag Au Tl K Ag Au Ag Ag Ag Au, ×3, 13.09, +2.1, left the framework
Tl Ag Au Ag Tl Ag Au Ag Ag K Au Ag, ×3, 12.92, +0.4
Au K Ag Tl Au Ag Ag Ag Au Ag Ag Tl, ×3, 13.07, +1.5, left the framework
Tl Au K Ag Ag Au Tl Ag Ag Au Ag Ag, ×3, 13.03, +1.6
Ag Au Ag Tl Ag Au Ag Tl Ag Au K Ag, ×3, 12.91, +0.4
Tl Ag K Au Ag Ag Ag Au Ag Tl Ag Au, ×3, 12.98, +2.5, left the framework
K Ag Au Ag Ag Tl Au Ag Tl Ag Au Ag, ×3, 12.96, +2.5
Tl Ag Au Ag Ag K Au Ag Ag Ag Au Tl, ×3, 12.96, +2.0
Ag Ag Ag Au Tl Tl K Au Ag Ag Ag Au, ×3, 12.97, +2.3, left the framework
Au Ag Ag Tl Au Ag Ag K Au Tl Ag Ag, ×3, 13.04, +1.7, left the framework
Ag Au Ag K Ag Au Ag Tl Ag Au Tl Ag, ×3, 12.97, +2.5
Ag Ag Ag Au K Tl Ag Au Ag Ag Tl Au, ×3, 12.96, +2.1, left the framework
K Tl Ag Au Ag Ag Ag Au Tl Ag Ag Au, ×3, 13.01, +0.6, left the framework
Au K Ag Ag Au Ag Tl Ag Au Ag Ag Tl, ×3, 12.97, +2.4, left the framework
Ag Tl Au Ag Ag Ag Au K Tl Ag Au Ag, ×3, 12.96, +2.3
Ag Au Tl Ag Ag Au K Ag Ag Au Ag Tl, ×3, 13.23, +1.6
Ag Au Ag Ag Tl Au Ag Tl Ag Au K Ag, ×3, 12.96, +2.1
Ag Ag Ag Au Tl Tl Ag Au K Ag Ag Au, ×3, 13.02, +0.6, left the framework
Tl K Au Ag Ag Ag Au Ag Ag Ag Au Tl, ×3, 12.96, +2.2
Tl Ag Au Tl Ag Ag Au Ag Ag K Au Ag, ×3, 12.96, +2.3
Ag Au Ag Ag Ag Au Tl Tl Ag Au K Ag, ×3, 13.01, +0.8
Tl Au K Tl Ag Au Ag Ag Ag Au Ag Ag, ×3, 12.96, +2.2
Ag Ag Ag Au K Ag Ag Au Tl Tl Ag Au, ×3, 12.99, +0.8, left the framework
Tl Tl Ag Au Ag Ag K Au Ag Ag Ag Au, ×3, 12.98, +2.5, left the framework
Au Ag Tl Ag Au Ag Ag Ag Au Tl Ag K, ×3, 12.97, +2.1, left the framework
Tl Au K Ag Ag Au Ag Ag Ag Au Tl Ag, ×3, 13.04, +2.0
Ag Ag Au Ag Tl Tl Au Ag Ag K Au Ag, ×3, 13.02, +0.7
Au Ag Ag Ag Au Ag Tl Tl Au Ag Ag K, ×3, 13.02, +0.9, left the framework
Ag Tl Au Ag Ag Ag Au Ag K Tl Au Ag, ×3, 13.09, +1.9
Ag Ag Au Ag Tl K Au Ag Ag Tl Au Ag, ×3, 13.02, +0.6
Tl Ag Ag Au Ag Ag Ag Au Tl K Ag Au, ×3, 13.10, +2.0, left the framework
Ag Au K Ag Ag Au Tl Ag Tl Au Ag Ag, ×3, 13.04, +1.9
Ag Au Ag Ag Ag Au K Ag Ag Au Tl Tl, ×3, 13.02, +0.8
Ag Au Ag Ag Tl Au Tl Ag Ag Au K Ag, ×3, 13.04, +1.6
Ag Ag Ag Au K Tl Ag Au Ag Tl Ag Au, ×3, 12.92, +0.4, left the framework
Au Ag Ag Tl Au Ag Ag Tl Au K Ag Ag, ×3, 13.06, +1.5, left the framework
Ag K Au Ag Ag Tl Au Ag Tl Ag Au Ag, ×3, 13.03, +0.7
Au Ag Ag K Au Ag Ag Tl Au Ag Tl Ag, ×3, 13.04, +0.8, left the framework
Ag Tl Au Ag Ag Tl Au K Ag Ag Au Ag, ×3, 13.06, +1.6
Ag Au Ag Ag Ag Au Tl Ag K Au Ag Tl, ×3, 12.97, +2.5
Ag Au Ag Ag Ag Au K Tl Tl Au Ag Ag, ×3, 12.96, +2.3
Tl Ag Ag Au Ag Ag Ag Au K Tl Ag Au, ×3, 13.02, +0.6, left the framework

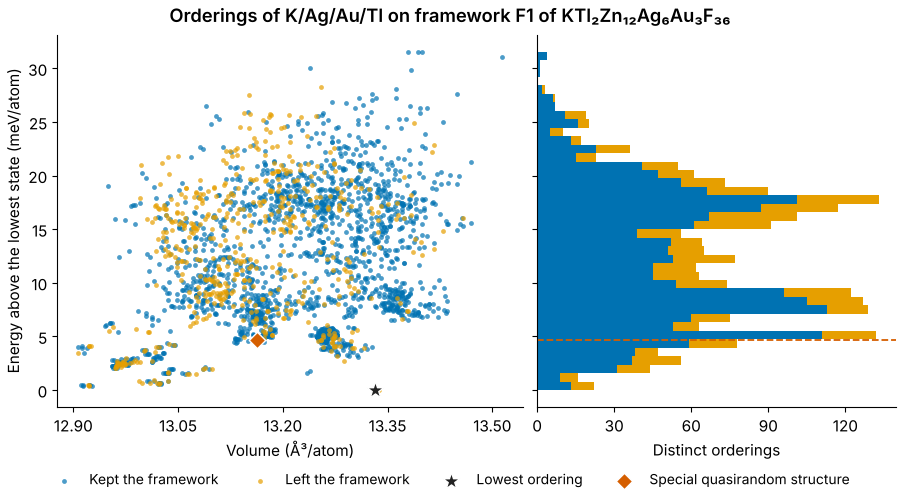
A sample of 2,241 orderings of K/Ag/Au/Tl in the 60-atom cell of framework F1, weighted towards low energies, lies from 0.0 to +31.6 meV/atom once relaxed. The special quasirandom structure lies at +4.7. In 547 the atoms left the framework.
